# Phonon polaritons: BaSr2Br3Cl3, polymorph F1

The nominal charges in BaSr2Br3Cl3 are Ba +2, Sr +2, Br -1 and Cl -1.

## Ordering F1-22 (P1)

It stands for 92% of the polymorph at 300 K. Its modes are its own, so what follows isn't averaged with other orderings.

The modes are from r²SCAN+rVV10, and the response to a field from r²SCAN, in our DFT code.

Light and a polar vibration of the same frequency mix into a phonon polariton. Its wave vector is k = 2πν√ε(ν), where ε(ν) is ε∞ plus each mode's S/(ν₀² − ν²). The strengths S follow from the Born charges and the modes, and are printed in the log of the infrared spectrum.

With ε∞ of 3.337, 3.340 and 3.343 along x, y and z, and without damping, these give the following. A dash marks a negative permittivity, at which no wave travels. Only the diagonal is used, which is approximate in a crystal of this low symmetry.

| cm⁻¹ | ε xx | ε yy | ε zz | k/2π along x, y, z's fields (cm⁻¹) |
| --- | --- | --- | --- | --- |
| 5.4 | 9.56 | 8.92 | 9.13 | 17 16 16 |
| 10.4 | 9.61 | 8.97 | 9.18 | 32 31 32 |
| 15.4 | 9.71 | 9.05 | 9.26 | 48 46 47 |
| 20.4 | 9.84 | 9.18 | 9.38 | 64 62 62 |
| 25.4 | 10.02 | 9.35 | 9.54 | 80 78 78 |
| 30.4 | 10.26 | 9.59 | 9.75 | 97 94 95 |
| 35.4 | 10.58 | 9.94 | 10.03 | 115 112 112 |
| 40.4 | 11.02 | 10.52 | 10.45 | 134 131 131 |
| 45.4 | 11.68 | 8.48 | 10.12 | 155 132 144 |
| 50.4 | 12.82 | 11.75 | 11.53 | 180 173 171 |
| 55.4 | 10.01 | 5.15 | 11.69 | 175 126 189 |
| 60.4 | 11.81 | 9.62 | 10.90 | 208 187 199 |
| 65.4 | 18.39 | 14.26 | 14.08 | 280 247 245 |
| 70.4 | 0.12 | -34.25 | -29.86 | 25 – – |
| 75.4 | 5.89 | 9.25 | 15.46 | 183 229 296 |
| 80.4 | 16.28 | 14.93 | 15.39 | 324 311 315 |
| 85.4 | 19.38 | 15.32 | 11.57 | 376 334 291 |
| 90.4 | 35.21 | 21.59 | 25.10 | 536 420 453 |
| 95.4 | 471.47 | 152.59 | 205.23 | 2071 1178 1367 |
| 100.4 | -40.26 | 1.93 | 102.91 | – 139 1019 |
| 105.4 | 5763.37 | 596.18 | 3510.31 | 8002 2574 6245 |
| 110.4 | -7.16 | -14.27 | -19.36 | – – – |
| 115.4 | -13.31 | -3.36 | -7.88 | – – – |
| 120.4 | -3.92 | -3.16 | -2.82 | – – – |
| 125.4 | -2.05 | -1.01 | -0.53 | – – – |
| 130.4 | 0.06 | 0.70 | 0.90 | 32 109 124 |
| 135.4 | 2.02 | 2.13 | 2.39 | 193 197 209 |
| 140.4 | 2.95 | 3.24 | 3.47 | 241 253 261 |
| 145.4 | 6.52 | 4.47 | 5.39 | 371 307 338 |
| 150.4 | 16.28 | 6.43 | 9.26 | 607 381 458 |
| 155.4 | 150.62 | 8.12 | 62.15 | 1907 443 1225 |
| 160.4 | -4.30 | 0.03 | 6.05 | – 25 394 |
| 165.4 | -2.78 | 3.99 | 14.74 | – 331 635 |
| 170.4 | 24.60 | 12.13 | 101.75 | 845 594 1719 |
| 175.4 | -5.19 | 4.00 | -11.47 | – 351 – |
| 180.4 | -7.46 | 9.08 | -4.15 | – 544 – |
| 185.4 | -1.52 | 24.02 | 0.14 | – 909 69 |
| 190.4 | -0.44 | 12.97 | -0.89 | – 686 – |
| 195.4 | 1.85 | 92.96 | 15.82 | 266 1884 777 |
| 200.4 | 1.82 | -30.85 | -4.51 | 271 – – |
| 205.4 | -11.21 | -8.17 | -5.80 | – – – |
| 210.4 | -1.70 | -4.64 | -2.17 | – – – |
| 215.4 | -0.26 | -2.68 | -0.73 | – – – |
| 220.4 | 0.27 | -1.60 | -0.14 | 114 – – |
| 225.4 | 0.61 | -0.88 | 0.26 | 176 – 115 |
| 230.4 | 0.86 | -0.35 | 0.56 | 214 – 173 |
| 235.4 | 1.07 | 0.06 | 0.81 | 243 57 212 |
| 240.4 | 1.23 | 0.38 | 1.01 | 267 149 242 |
| 245.4 | 1.38 | 0.65 | 1.18 | 288 198 267 |
| 250.4 | 1.51 | 0.87 | 1.33 | 307 234 289 |
| 255.4 | 1.62 | 1.06 | 1.46 | 325 263 309 |
| 260.4 | 1.72 | 1.22 | 1.58 | 341 288 327 |
| 265.4 | 1.81 | 1.37 | 1.68 | 357 310 344 |
| 270.4 | 1.89 | 1.49 | 1.78 | 372 330 360 |
| 275.4 | 1.96 | 1.60 | 1.86 | 386 349 376 |
| 280.4 | 2.03 | 1.70 | 1.94 | 399 366 390 |
| 285.4 | 2.09 | 1.79 | 2.01 | 413 382 404 |
| 290.4 | 2.15 | 1.88 | 2.07 | 426 398 418 |
| 295.4 | 2.20 | 1.95 | 2.13 | 438 413 431 |

Where some of the whole tensor's principal values are negative and others positive the crystal is hyperbolic, and guides light on cones. These are the ranges over which the number of negative values stays the same, leaving out those narrower than 3 cm⁻¹:

| From (cm⁻¹) | To (cm⁻¹) | Signs |
| --- | --- | --- |
| 156 | 159 | one principal value negative |
| 171 | 177 | two negative |
| 183 | 186 | two negative |
| 208 | 217 | all three negative |
| 218 | 237 | one principal value negative |

A flat face binds a surface polariton near where ε rises through −1, and a small sphere resonates where it rises through −2. Taking each axis as if it were isotropic, and leaving out crossings that lie within 1 cm⁻¹ of a mode with strength along that axis:

| Axis | ε = −1 (cm⁻¹) | ε = −2 (cm⁻¹) |
| --- | --- | --- |
| x | 212 | 179, 185, 210 |
| y | 112, 125, 160, 172, 224 | 160, 172, 218 |
| z | 157, 185, 214 | 157, 185, 211 |

With a break of under 0.5 cm⁻¹ taken as none, the widest band in which ε is under −1 is 113.2–128.3 cm⁻¹ along x, 199.5–224.4 cm⁻¹ along y and 171.0–185.0 cm⁻¹ along z. Such a band can end within 1 cm⁻¹ of a mode, and so at a crossing that the table leaves out.

Along z the end at 185.0 cm⁻¹ is only a weak mode's break. With breaks of under 2 cm⁻¹ passed over, as a little damping would close them, the band goes on to 213.9 cm⁻¹.

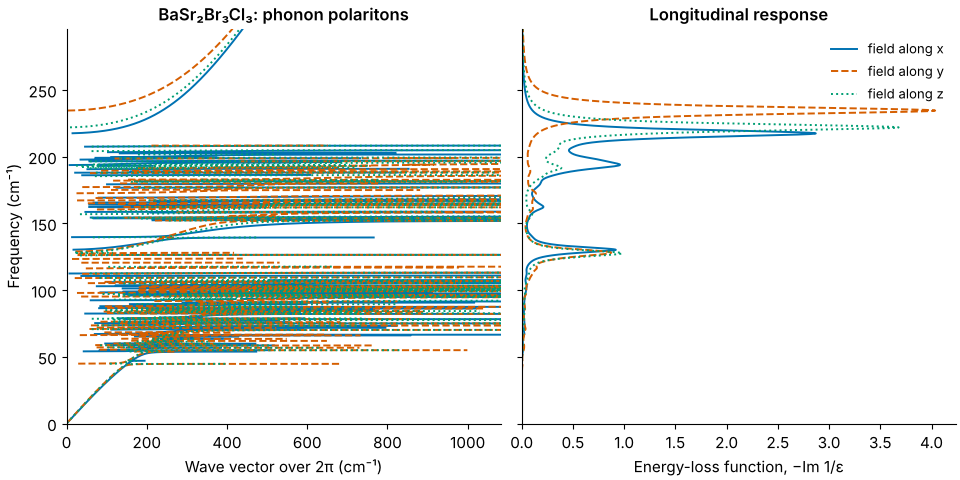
Left: the dispersion of light in ordering F1-22 (P1), without damping, for a field along each Cartesian axis. No wave travels where a curve is missing. Right: the energy-loss function with the assumed widths, which peaks at the longitudinal frequencies.

The widest ranges over which it is hyperbolic without a break, on a grid with steps of 0.05 cm⁻¹, are 165–186, 217–237 and 156–165 cm⁻¹.
